# Isotope shifts of the vibrations: Sm4Au3Br11, polymorph S5

The nominal charges in Sm4Au3Br11 are Sm +2, Au +1 and Br -1.

The modes are from r²SCAN+rVV10, in our DFT code. The log of the vibrations tells of the spins and the 4f electrons.

Changing an isotope changes the masses and leaves the force constants alone, so the shifts show which atoms each line belongs to. The dynamical matrix was built again from the force constants that were calculated for the vibrations at Γ, with each of the elements below in turn given another mass, and modes were paired by the overlap of their eigenvectors. A star marks a pair whose squared overlap is under 0.7, where the new mass mixes neighbouring modes and the shift means little. The masses are physical constants.

| Element | Usual mass (amu) | Substituted mass (amu) |
| --- | --- | --- |
| Br | 79.904 | 80.916 |

| cm⁻¹ | Symmetry | Br's share (%), and shift with ⁸¹Br (cm⁻¹) |
| --- | --- | --- |
| 23.0 | Au | 38, -0.06 |
| 27.5 | Ag | 59, -0.10 |
| 33.3 | Au | 33, -0.07 |
| 35.0 | Ag | 38, -0.08 |
| 42.7 | Au | 38, -0.10 |
| 42.9 | Au | 31, -0.08 |
| 46.2 | Ag | 17, -0.05 |
| 46.6 | Au | 50, -0.15 |
| 49.1 | Ag | 20, -0.06 |
| 51.5 | Ag | 56, -0.18 |
| 51.6 | Au | 21, -0.07 |
| 54.1 | Ag | 20, -0.07 |
| 54.5 | Au | 16, -0.06 |
| 55.6 | Au | 37, -0.13 |
| 57.2 | Ag | 48, -0.18 |
| 57.8 | Ag | 49, -0.18 |
| 59.1 | Au | 34, -0.13 |
| 60.5 | Ag | 62, -0.24 |
| 60.8 | Au | 74, -0.28 |
| 63.2 | Ag | 34, -0.13 |
| 64.1 | Au | 48, -0.19 |
| 67.5 | Ag | 29, -0.13 |
| 69.2 | Ag | 39, -0.17 |
| 70.2 | Au | 64, -0.28 |
| 71.2 | Ag | 31, -0.14 |
| 72.0 | Au | 46, -0.21 |
| 73.0 | Ag | 60, -0.28 |
| 75.1 | Au | 32, -0.15 |
| 77.1 | Ag | 27, -0.13 |
| 78.2 | Ag | 59, -0.29 |
| 81.8 | Au | 85, -0.44 |
| 81.9 | Ag | 51, -0.26 |
| 86.6 | Ag | 66, -0.36 |
| 87.0 | Au | 84, -0.46 |
| 87.3 | Au | 96, -0.52 |
| 88.4 | Ag | 62, -0.34 |
| 91.0 | Ag | 64, -0.37 |
| 91.6 | Au | 75, -0.43 |
| 94.2 | Ag | 84, -0.50 |
| 94.3 | Au | 66, -0.40 |
| 95.9 | Au | 59, -0.35 |
| 97.2 | Ag | 83, -0.51 |
| 98.0 | Au | 71, -0.44 |
| 99.3 | Ag | 66, -0.42 |
| 99.6 | Ag | 76, -0.46 |
| 100.9 | Au | 66, -0.42 |
| 101.9 | Au | 69, -0.44 |
| 105.0 | Ag | 78, -0.52 |
| 106.1 | Ag | 56, -0.37 |
| 107.6 | Au | 85, -0.57 |
| 108.8 | Ag | 88, -0.60 |
| 110.5 | Au | 77, -0.54 |
| 111.4 | Ag | 83, -0.58 |
| 112.2 | Au | 70, -0.49 |
| 114.4 | Au | 87, -0.62 |
| 115.1 | Au | 76, -0.55 |
| 115.5 | Ag | 64, -0.46 |
| 116.7 | Ag | 79, -0.58 |
| 117.2 | Ag | 67, -0.50 |
| 118.7 | Au | 46, -0.35 |
| 120.0 | Au | 87, -0.65 |
| 121.3 | Ag | 86, -0.65 |
| 122.2 | Au | 72, -0.56 |
| 124.9 | Au | 71, -0.56 |
| 125.6 | Ag | 84, -0.67 |
| 127.0 | Au | 59, -0.47 |
| 128.0 | Ag | 66, -0.54 |
| 128.8 | Ag | 90, -0.72 |
| 129.6 | Au | 67, -0.54 |
| 130.0 | Ag | 74, -0.61 |
| 130.4 | Au | 77, -0.63 |
| 132.1 | Ag | 81, -0.66 |
| 132.4 | Au | 63, -0.52 |
| 135.3 | Ag | 83, -0.70 |
| 135.6 | Ag | 61, -0.52 |
| 136.2 | Au | 74, -0.62 |
| 137.8 | Ag | 68, -0.59 |
| 140.0 | Au | 86, -0.75 |
| 140.3 | Au | 76, -0.66 |
| 142.8 | Ag | 74, -0.66 |
| 143.3 | Au | 78, -0.70 |
| 146.6 | Ag | 79, -0.72 |
| 147.6 | Ag | 89, -0.82 |
| 148.8 | Au | 83, -0.78 |
| 149.0 | Ag | 67, -0.63 |
| 149.6 | Au | 77, -0.72 |
| 151.3 | Au | 87, -0.83 |
| 152.6 | Ag | 79, -0.76 |
| 154.7 | Ag | 85, -0.82 |
| 159.2 | Au | 56, -0.60 |
| 159.9 | Au | 29, -0.25 |
| 161.4 | Ag | 52, -0.53 |
| 163.7 | Ag | 60, -0.62 |
| 164.2 | Au | 64, -0.66 |
| 167.5 | Ag | 50, -0.52 |
| 169.0 | Au | 60, -0.64 |
| 171.1 | Ag | 58, -0.62 |
| 173.2 | Ag | 69, -0.74 |
| 175.4 | Au | 57, -0.66 |
| 176.1 | Au | 56, -0.58 |
| 177.2 | Ag | 51, -0.57 |
| 179.1 | Au | 68, -0.76 |
| 181.5 | Ag | 48, -0.55 |
| 182.3 | Au | 54, -0.61 |
| 213.6 | Ag | 28, -0.37 |

For a small change of mass, or a mode that the element dominates, and unless the mode mixes with a near one of its own symmetry, a shift is close to ω[√(1 − s(1 − m/m′)) − 1], where m and m′ are the two masses and s is the element's share of the kinetic energy. That is exact for a diatomic molecule, and for any mode to first order in the change of mass. For the mode at 151 cm⁻¹ (Au) with ⁸¹Br that is 151.3 × [√(1 − 0.875 × 0.0125) − 1] = -0.83 cm⁻¹, against -0.83 from the whole matrix. The shifts are harmonic, and leave out the change of volume and the disorder of a mixture of isotopes.

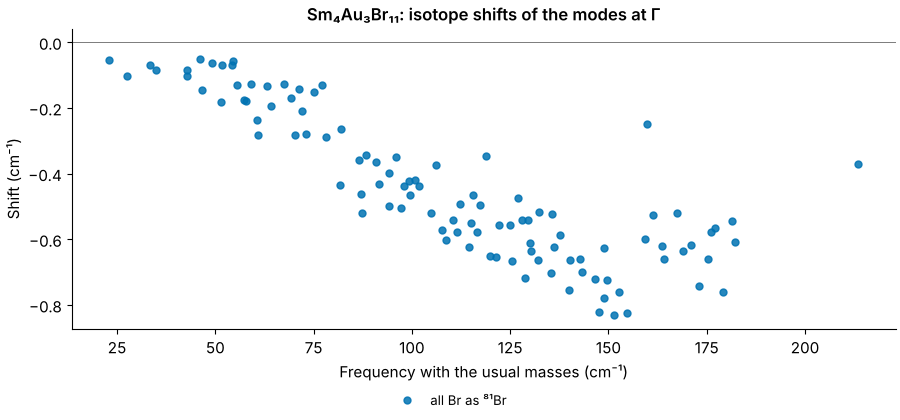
How far each real mode at Γ of polymorph S5 of Sm4Au3Br11 moves when all atoms of one element are given another isotope's mass.
